# The electronic properties of each polymorph of KRb4Mg9Au4H27

The nominal charges in KRb4Mg9Au4H27 are K +1, Rb +1, Mg +2, Au +1 and H -1. A search with a learned interatomic potential found its low states, of which a few were chosen to stand for the rest. The states were relaxed in DFT (VASP 6.6.1, r²SCAN+rVV10, PAW, a cutoff of 600 eV, no spin-orbit coupling and no U), keeping their symmetry. They were picked by the potential's energies, as the lowest states of the close polymorphs and of some unlike ones, with samples of the orderings, so some low states are left out. The relaxations used a coarser k-mesh than the final energies and bands. A structure is given by its space group, its conventional cell in Å and degrees, and one atom of each site, with its Wyckoff position and fractional coordinates. Wave vectors and meshes refer to the primitive cell that was calculated, which isn't always the one printed. An atom's neighbours are those within 1.2 times the distance of its nearest, with each distance scaled by the two atoms' covalent radii, and any within the sum of those radii.

The states, with their space group (at a looser tolerance than in the listed structures), their energy in meV per atom above the lowest in DFT and in the learned potential, their volume in Å³/atom, and their r²SCAN+rVV10 gap in eV:
S4 (an ordered state), P1: 0.0, +0.7, 14.63, 2.76 (4.30 in the hybrid)
S8 (an ordered state), P1: +0.8, +1.3, 14.80, 2.83 (4.38 in the hybrid)
F1-1 (one ordering of polymorph F1), P1: +0.9, 0.0, 14.77, 2.55 (4.13 in the hybrid)
F1-2 (an ordering of polymorph F1), P1: +1.2, +0.4, 14.79, 2.46 (4.04 in the hybrid)
S2 (an ordered state of polymorph S5), P1: +1.6, +0.4, 14.82, 2.25 (3.83 in the hybrid)
S9 (an ordered state), Cm: +1.6, +1.5, 14.62, 2.06 (3.61 in the hybrid)
S5 (an ordered state), P1: +1.9, +0.7, 14.83, 2.19 (3.76 in the hybrid)
F1-3 (an ordering of polymorph F1), P1: +2.1, +1.0, 14.74, 2.43 (4.00 in the hybrid)
S12 (an ordered state), P1: +2.4, +2.0, 14.75, 2.76 (4.33 in the hybrid)
S16 (an ordered state), P1: +2.6, +2.4, 14.54, 2.39 (3.97 in the hybrid)
F1-4 (an ordering of polymorph F1), P1: +3.5, +2.5, 14.76, 2.52 (4.10 in the hybrid)
S15 (an ordered state), P1: +3.9, +2.4, 15.01, 2.49 (4.10 in the hybrid)
S51 (an ordered state of polymorph S15), Cm: +5.5, +4.2, 14.99, 2.60 (4.21 in the hybrid)
S119 (an ordered state), P1: +11.5, +7.4, 16.09, 3.31 (4.95 in the hybrid)
S142 (an ordered state), P1: +11.6, +8.1, 15.97, 3.45 (5.09 in the hybrid)
S360 (an ordered state of polymorph S395), P1: +12.4, +12.7, 14.40, 2.59 (4.17 in the hybrid)
S395 (an ordered state), P1: +13.5, +13.2, 14.45, 2.53 (4.12 in the hybrid)
S680 (an ordered state), P1: +22.2, +17.2, 16.82, 3.10 (4.62 in the hybrid)
S1025 (an ordered state), P1: +23.8, +22.1, 14.11, 2.29 (3.70 in the hybrid)
F1-SQS (a special quasirandom structure of polymorph F1), P1: +25.8, +24.8, 15.08, 3.24 (4.86 in the hybrid)
The hybrid's share of exact exchange is 1/ε∞. For F1-1, S2, S680, S1025, F1-SQS, F1-4, F1-2, F1-3, S5, S15, S51, S119, S9, S360, S395, S142, S8, S12 and S16 it was taken from another low structure's ε∞. Any other ordering takes its framework's.

The polymorphs in DFT, with the static energy of the lowest state calculated for each, in meV per atom above the lowest of all and then against the competing mixture:
S4: 0.0, +68.8
S8: +0.8, +69.7
F1: +0.9, +69.7
S5: +1.6, +70.4
S9: +1.6, +70.4
S12: +2.4, +71.2
S16: +2.6, +71.4
S15: +3.9, +72.7
S119: +11.5, +80.3
S142: +11.6, +80.4
S395: +12.4, +81.2
S680: +22.2, +91.1
S1025: +23.8, +92.6
In static DFT KRb4Mg9Au4H27 lies 68.8 meV/atom above MgAu, KMgH3, RbMgH3 and H2, which are DFT's lowest mixture of the solids that the potential put in a mixture at any temperature. With the potential's free energies shifted by DFT, the lowest polymorph with DFT and its free energy above the products in meV per atom are S4 at +96.2 at 100 K, F1 at +123.2 at 300 K, F1 at +145.9 at 450 K, F1 at +169.5 at 600 K and F1 at +264.2 at 900 K. The gases considered don't include K or Rb vapour, so the hot values may put the products too high, and the crystal too stable.

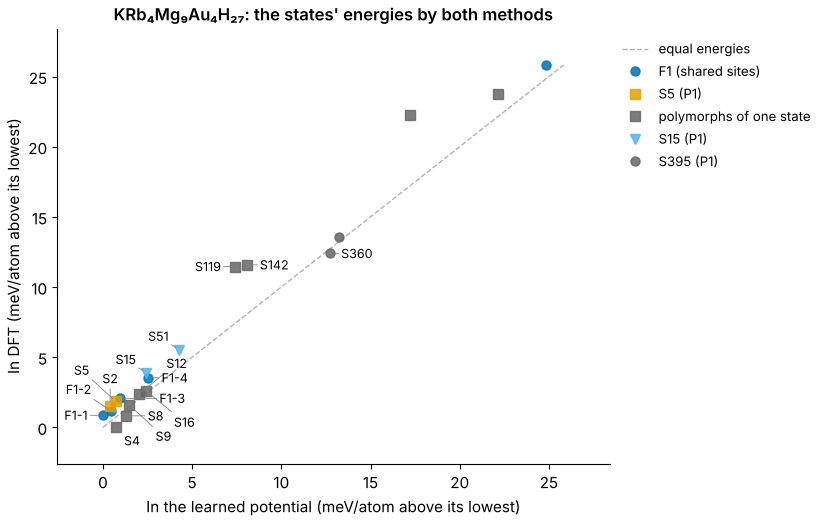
The static energies of the 20 states relaxed in r²SCAN+rVV10 against the learned potential's, by polymorph. DFT puts S4 lowest, and the potential's lowest of these, F1-1, 0.9 meV/atom above it. After a common shift the two differ by 1.4 meV/atom, as a root mean square.

## Each polymorph's properties

Each polymorph has its own properties, averaged over its own orderings and no others. An ordering's share is the potential's, for all the orderings that it stands for, times the Boltzmann factor of what DFT changes in the energy of its cell. Where one ordering's DFT energy is rough, its polymorph keeps the potential's shares, and DFT moves no weight. An error of 1 meV per atom in a large cell is several kT, so DFT's shares can fall on one ordering by chance, and the average under the potential's own shares follows in brackets. The spread is that over the orderings. The polymorphs' properties are for static structures, with no thermal expansion and no shift of the gap by vibrations.

Polymorph S4, which is taken as one ordered structure:
volume: 14.63 Å³/atom
r²SCAN+rVV10 gap: 2.763 eV
r²SCAN+rVV10 direct gap: 2.763 eV
gap in the hybrid: 4.297 eV
mean inverse hole mass: 0.48 per electron mass
mean inverse electron mass: 1.04 per electron mass
framework's ε∞: 3.56

Polymorph S8, which is taken as one ordered structure:
volume: 14.80 Å³/atom
r²SCAN+rVV10 gap: 2.831 eV
r²SCAN+rVV10 direct gap: 2.859 eV
gap in the hybrid: 4.375 eV
mean inverse hole mass: 0.48 per electron mass
mean inverse electron mass: 1.19 per electron mass

Polymorph F1 at 100 K: F1-1 86%, F1-2 14%. That is 1.3 effective orderings, and DFT moved 4.5% of the weight.
volume: 14.77 Å³/atom, spread 0.01 (14.77)
r²SCAN+rVV10 gap: 2.534 eV, spread 0.030 (2.537)
r²SCAN+rVV10 direct gap: 2.586 eV, spread 0.034 (2.590)
gap in the hybrid: 4.119 eV, spread 0.032 (4.122)
mean inverse hole mass: 0.19 per electron mass, spread 0.04 (0.19)
mean inverse electron mass: 0.57 per electron mass, spread 0.01 (0.57)

Polymorph F1 at 200 K: F1-1 69%, F1-2 28%, F1-3 2.9%. That is 1.8 effective orderings, and DFT moved 4.8% of the weight.
volume: 14.78 Å³/atom, spread 0.01 (14.77)
r²SCAN+rVV10 gap: 2.519 eV, spread 0.041 (2.520)
r²SCAN+rVV10 direct gap: 2.569 eV, spread 0.047 (2.569)
gap in the hybrid: 4.103 eV, spread 0.044 (4.103)
mean inverse hole mass: 0.17 per electron mass, spread 0.05 (0.17)
mean inverse electron mass: 0.57 per electron mass, spread 0.02 (0.57)

Polymorph F1 at 300 K: F1-1 59%, F1-2 33%, F1-3 7.2%. That is 2.1 effective orderings, and DFT moved 4.2% of the weight.
volume: 14.78 Å³/atom, spread 0.01 (14.77)
r²SCAN+rVV10 gap: 2.510 eV, spread 0.044 (2.509)
r²SCAN+rVV10 direct gap: 2.558 eV, spread 0.053 (2.556)
gap in the hybrid: 4.093 eV, spread 0.048 (4.092)
mean inverse hole mass: 0.16 per electron mass, spread 0.06 (0.16)
mean inverse electron mass: 0.57 per electron mass, spread 0.03 (0.58)

Polymorph F1 at 450 K: F1-1 51%, F1-2 34%, F1-3 12%, F1-4 2.9%. That is 2.6 effective orderings, and DFT moved 4.2% of the weight.
volume: 14.77 Å³/atom, spread 0.02 (14.77)
r²SCAN+rVV10 gap: 2.502 eV, spread 0.046 (2.501)
r²SCAN+rVV10 direct gap: 2.548 eV, spread 0.057 (2.545)
gap in the hybrid: 4.084 eV, spread 0.051 (4.082)
mean inverse hole mass: 0.15 per electron mass, spread 0.06 (0.15)
mean inverse electron mass: 0.58 per electron mass, spread 0.05 (0.59)

Polymorph F1 at 600 K: F1-1 45%, F1-2 33%, F1-3 16%, F1-4 6.1%. That is 2.9 effective orderings, and DFT moved 3.9% of the weight.
volume: 14.77 Å³/atom, spread 0.02 (14.77)
r²SCAN+rVV10 gap: 2.498 eV, spread 0.047 (2.496)
r²SCAN+rVV10 direct gap: 2.542 eV, spread 0.058 (2.539)
gap in the hybrid: 4.080 eV, spread 0.051 (4.078)
mean inverse hole mass: 0.15 per electron mass, spread 0.05 (0.15)
mean inverse electron mass: 0.59 per electron mass, spread 0.06 (0.60)

Polymorph F1 at 750 K: F1-1 41%, F1-2 32%, F1-3 18%, F1-4 9.4%. That is 3.2 effective orderings, and DFT moved 3.5% of the weight.
volume: 14.77 Å³/atom, spread 0.02 (14.77)
r²SCAN+rVV10 gap: 2.496 eV, spread 0.047 (2.494)
r²SCAN+rVV10 direct gap: 2.538 eV, spread 0.058 (2.536)
gap in the hybrid: 4.077 eV, spread 0.051 (4.076)
mean inverse hole mass: 0.15 per electron mass, spread 0.05 (0.15)
mean inverse electron mass: 0.60 per electron mass, spread 0.07 (0.61)

Polymorph F1 at 900 K: F1-1 38%, F1-2 31%, F1-3 19%, F1-4 12%. That is 3.5 effective orderings, and DFT moved 3.1% of the weight.
volume: 14.77 Å³/atom, spread 0.02 (14.77)
r²SCAN+rVV10 gap: 2.494 eV, spread 0.046 (2.493)
r²SCAN+rVV10 direct gap: 2.536 eV, spread 0.058 (2.535)
gap in the hybrid: 4.076 eV, spread 0.051 (4.075)
mean inverse hole mass: 0.15 per electron mass, spread 0.05 (0.15)
mean inverse electron mass: 0.61 per electron mass, spread 0.08 (0.61)

Polymorph F1 at 1050 K: F1-1 36%, F1-2 30%, F1-3 19%, F1-4 15%. That is 3.6 effective orderings, and DFT moved 2.7% of the weight.
volume: 14.77 Å³/atom, spread 0.02 (14.77)
r²SCAN+rVV10 gap: 2.494 eV, spread 0.046 (2.493)
r²SCAN+rVV10 direct gap: 2.535 eV, spread 0.058 (2.534)
gap in the hybrid: 4.075 eV, spread 0.051 (4.074)
mean inverse hole mass: 0.14 per electron mass, spread 0.05 (0.14)
mean inverse electron mass: 0.61 per electron mass, spread 0.08 (0.62)

Polymorph F1 at 1200 K: F1-1 34%, F1-2 29%, F1-3 20%, F1-4 17%. That is 3.7 effective orderings, and DFT moved 2.4% of the weight.
volume: 14.77 Å³/atom, spread 0.02 (14.77)
r²SCAN+rVV10 gap: 2.493 eV, spread 0.046 (2.492)
r²SCAN+rVV10 direct gap: 2.534 eV, spread 0.057 (2.533)
gap in the hybrid: 4.075 eV, spread 0.051 (4.074)
mean inverse hole mass: 0.14 per electron mass, spread 0.05 (0.14)
mean inverse electron mass: 0.62 per electron mass, spread 0.08 (0.62)

Polymorph F1 at 1500 K: F1-1 31%, F1-2 28%, F1-4 21%, F1-3 20%. That is 3.9 effective orderings, and DFT moved 2.0% of the weight.
volume: 14.77 Å³/atom, spread 0.02 (14.77)
r²SCAN+rVV10 gap: 2.493 eV, spread 0.045 (2.492)
r²SCAN+rVV10 direct gap: 2.533 eV, spread 0.056 (2.532)
gap in the hybrid: 4.074 eV, spread 0.050 (4.074)
mean inverse hole mass: 0.14 per electron mass, spread 0.05 (0.14)
mean inverse electron mass: 0.63 per electron mass, spread 0.09 (0.63)

Polymorph F1 at 1800 K: F1-1 29%, F1-2 27%, F1-4 23%, F1-3 21%. That is 3.9 effective orderings, and DFT moved 1.7% of the weight.
volume: 14.77 Å³/atom, spread 0.02 (14.77)
r²SCAN+rVV10 gap: 2.493 eV, spread 0.045 (2.492)
r²SCAN+rVV10 direct gap: 2.533 eV, spread 0.056 (2.532)
gap in the hybrid: 4.074 eV, spread 0.050 (4.074)
mean inverse hole mass: 0.14 per electron mass, spread 0.05 (0.14)
mean inverse electron mass: 0.63 per electron mass, spread 0.09 (0.64)

Polymorph S5 at 100 K, from its state S2 alone, its lowest in free energy:
volume: 14.82 Å³/atom
r²SCAN+rVV10 gap: 2.246 eV
r²SCAN+rVV10 direct gap: 2.585 eV
gap in the hybrid: 3.829 eV
mean inverse hole mass: 0.53 per electron mass
mean inverse electron mass: 0.94 per electron mass

Polymorph S9, which is taken as one ordered structure:
volume: 14.62 Å³/atom
r²SCAN+rVV10 gap: 2.062 eV
r²SCAN+rVV10 direct gap: 2.388 eV
gap in the hybrid: 3.606 eV
mean inverse hole mass: 0.48 per electron mass
mean inverse electron mass: 1.14 per electron mass

Polymorph S12, which is taken as one ordered structure:
volume: 14.75 Å³/atom
r²SCAN+rVV10 gap: 2.758 eV
r²SCAN+rVV10 direct gap: 2.857 eV
gap in the hybrid: 4.332 eV
mean inverse hole mass: 0.46 per electron mass
mean inverse electron mass: 0.70 per electron mass

Polymorph S16, which is taken as one ordered structure:
volume: 14.54 Å³/atom
r²SCAN+rVV10 gap: 2.392 eV
r²SCAN+rVV10 direct gap: 2.428 eV
gap in the hybrid: 3.965 eV
mean inverse hole mass: 0.22 per electron mass
mean inverse electron mass: 1.00 per electron mass

Polymorph S15 at 100 K, from its state S15 alone, its lowest in free energy:
volume: 15.01 Å³/atom
r²SCAN+rVV10 gap: 2.494 eV
r²SCAN+rVV10 direct gap: 2.792 eV
gap in the hybrid: 4.104 eV
mean inverse hole mass: 0.59 per electron mass
mean inverse electron mass: 0.38 per electron mass

Polymorph S15 at 200 K, from its state S15 alone, its lowest in free energy:
volume: 15.01 Å³/atom
r²SCAN+rVV10 gap: 2.494 eV
r²SCAN+rVV10 direct gap: 2.792 eV
gap in the hybrid: 4.104 eV
mean inverse hole mass: 0.59 per electron mass
mean inverse electron mass: 0.38 per electron mass

Polymorph S15 at 300 K, from its state S15 alone, its lowest in free energy:
volume: 15.01 Å³/atom
r²SCAN+rVV10 gap: 2.494 eV
r²SCAN+rVV10 direct gap: 2.792 eV
gap in the hybrid: 4.104 eV
mean inverse hole mass: 0.59 per electron mass
mean inverse electron mass: 0.38 per electron mass

Polymorph S15 at 450 K, from its state S15 alone, its lowest in free energy:
volume: 15.01 Å³/atom
r²SCAN+rVV10 gap: 2.494 eV
r²SCAN+rVV10 direct gap: 2.792 eV
gap in the hybrid: 4.104 eV
mean inverse hole mass: 0.59 per electron mass
mean inverse electron mass: 0.38 per electron mass

Polymorph S15 at 600 K, from its state S51 alone, its lowest in free energy:
volume: 14.99 Å³/atom
r²SCAN+rVV10 gap: 2.599 eV
r²SCAN+rVV10 direct gap: 2.933 eV
gap in the hybrid: 4.213 eV
mean inverse hole mass: 0.62 per electron mass
mean inverse electron mass: 0.56 per electron mass

Polymorph S15 at 750 K, from its state S51 alone, its lowest in free energy:
volume: 14.99 Å³/atom
r²SCAN+rVV10 gap: 2.599 eV
r²SCAN+rVV10 direct gap: 2.933 eV
gap in the hybrid: 4.213 eV
mean inverse hole mass: 0.62 per electron mass
mean inverse electron mass: 0.56 per electron mass

Polymorph S15 at 900 K, from its state S51 alone, its lowest in free energy:
volume: 14.99 Å³/atom
r²SCAN+rVV10 gap: 2.599 eV
r²SCAN+rVV10 direct gap: 2.933 eV
gap in the hybrid: 4.213 eV
mean inverse hole mass: 0.62 per electron mass
mean inverse electron mass: 0.56 per electron mass

Polymorph S15 at 1050 K, from its state S51 alone, its lowest in free energy:
volume: 14.99 Å³/atom
r²SCAN+rVV10 gap: 2.599 eV
r²SCAN+rVV10 direct gap: 2.933 eV
gap in the hybrid: 4.213 eV
mean inverse hole mass: 0.62 per electron mass
mean inverse electron mass: 0.56 per electron mass

Polymorph S15 at 1200 K, from its state S51 alone, its lowest in free energy:
volume: 14.99 Å³/atom
r²SCAN+rVV10 gap: 2.599 eV
r²SCAN+rVV10 direct gap: 2.933 eV
gap in the hybrid: 4.213 eV
mean inverse hole mass: 0.62 per electron mass
mean inverse electron mass: 0.56 per electron mass

Polymorph S15 at 1500 K, from its state S51 alone, its lowest in free energy:
volume: 14.99 Å³/atom
r²SCAN+rVV10 gap: 2.599 eV
r²SCAN+rVV10 direct gap: 2.933 eV
gap in the hybrid: 4.213 eV
mean inverse hole mass: 0.62 per electron mass
mean inverse electron mass: 0.56 per electron mass

Polymorph S15 at 1800 K, from its state S51 alone, its lowest in free energy:
volume: 14.99 Å³/atom
r²SCAN+rVV10 gap: 2.599 eV
r²SCAN+rVV10 direct gap: 2.933 eV
gap in the hybrid: 4.213 eV
mean inverse hole mass: 0.62 per electron mass
mean inverse electron mass: 0.56 per electron mass

Polymorph S119, which is taken as one ordered structure:
volume: 16.09 Å³/atom
r²SCAN+rVV10 gap: 3.313 eV
r²SCAN+rVV10 direct gap: 3.344 eV
gap in the hybrid: 4.952 eV
mean inverse hole mass: 0.33 per electron mass
mean inverse electron mass: 0.88 per electron mass

Polymorph S142, which is taken as one ordered structure:
volume: 15.97 Å³/atom
r²SCAN+rVV10 gap: 3.450 eV
r²SCAN+rVV10 direct gap: 3.470 eV
gap in the hybrid: 5.090 eV
mean inverse hole mass: 0.26 per electron mass
mean inverse electron mass: 0.51 per electron mass

Polymorph S395 at 100 K, from its state S360 alone, its lowest in free energy:
volume: 14.40 Å³/atom
r²SCAN+rVV10 gap: 2.587 eV
r²SCAN+rVV10 direct gap: 2.676 eV
gap in the hybrid: 4.173 eV
mean inverse hole mass: 0.22 per electron mass
mean inverse electron mass: 0.52 per electron mass

Polymorph S395 at 200 K, from its state S360 alone, its lowest in free energy:
volume: 14.40 Å³/atom
r²SCAN+rVV10 gap: 2.587 eV
r²SCAN+rVV10 direct gap: 2.676 eV
gap in the hybrid: 4.173 eV
mean inverse hole mass: 0.22 per electron mass
mean inverse electron mass: 0.52 per electron mass

Polymorph S395 at 300 K, from its state S360 alone, its lowest in free energy:
volume: 14.40 Å³/atom
r²SCAN+rVV10 gap: 2.587 eV
r²SCAN+rVV10 direct gap: 2.676 eV
gap in the hybrid: 4.173 eV
mean inverse hole mass: 0.22 per electron mass
mean inverse electron mass: 0.52 per electron mass

Polymorph S395 at 450 K, from its state S395 alone, its lowest in free energy:
volume: 14.45 Å³/atom
r²SCAN+rVV10 gap: 2.528 eV
r²SCAN+rVV10 direct gap: 2.599 eV
gap in the hybrid: 4.117 eV
mean inverse hole mass: 0.26 per electron mass
mean inverse electron mass: 0.40 per electron mass

Polymorph S395 at 600 K, from its state S395 alone, its lowest in free energy:
volume: 14.45 Å³/atom
r²SCAN+rVV10 gap: 2.528 eV
r²SCAN+rVV10 direct gap: 2.599 eV
gap in the hybrid: 4.117 eV
mean inverse hole mass: 0.26 per electron mass
mean inverse electron mass: 0.40 per electron mass

Polymorph S395 at 750 K, from its state S395 alone, its lowest in free energy:
volume: 14.45 Å³/atom
r²SCAN+rVV10 gap: 2.528 eV
r²SCAN+rVV10 direct gap: 2.599 eV
gap in the hybrid: 4.117 eV
mean inverse hole mass: 0.26 per electron mass
mean inverse electron mass: 0.40 per electron mass

Polymorph S395 at 900 K, from its state S395 alone, its lowest in free energy:
volume: 14.45 Å³/atom
r²SCAN+rVV10 gap: 2.528 eV
r²SCAN+rVV10 direct gap: 2.599 eV
gap in the hybrid: 4.117 eV
mean inverse hole mass: 0.26 per electron mass
mean inverse electron mass: 0.40 per electron mass

Polymorph S395 at 1050 K, from its state S395 alone, its lowest in free energy:
volume: 14.45 Å³/atom
r²SCAN+rVV10 gap: 2.528 eV
r²SCAN+rVV10 direct gap: 2.599 eV
gap in the hybrid: 4.117 eV
mean inverse hole mass: 0.26 per electron mass
mean inverse electron mass: 0.40 per electron mass

Polymorph S395 at 1200 K, from its state S395 alone, its lowest in free energy:
volume: 14.45 Å³/atom
r²SCAN+rVV10 gap: 2.528 eV
r²SCAN+rVV10 direct gap: 2.599 eV
gap in the hybrid: 4.117 eV
mean inverse hole mass: 0.26 per electron mass
mean inverse electron mass: 0.40 per electron mass

Polymorph S395 at 1500 K, from its state S395 alone, its lowest in free energy:
volume: 14.45 Å³/atom
r²SCAN+rVV10 gap: 2.528 eV
r²SCAN+rVV10 direct gap: 2.599 eV
gap in the hybrid: 4.117 eV
mean inverse hole mass: 0.26 per electron mass
mean inverse electron mass: 0.40 per electron mass

Polymorph S395 at 1800 K, from its state S395 alone, its lowest in free energy:
volume: 14.45 Å³/atom
r²SCAN+rVV10 gap: 2.528 eV
r²SCAN+rVV10 direct gap: 2.599 eV
gap in the hybrid: 4.117 eV
mean inverse hole mass: 0.26 per electron mass
mean inverse electron mass: 0.40 per electron mass

Polymorph S680, which is taken as one ordered structure:
volume: 16.82 Å³/atom
r²SCAN+rVV10 gap: 3.100 eV
r²SCAN+rVV10 direct gap: 3.102 eV
gap in the hybrid: 4.622 eV
mean inverse hole mass: 0.44 per electron mass
mean inverse electron mass: 0.77 per electron mass

Polymorph S1025, which is taken as one ordered structure:
volume: 14.11 Å³/atom
r²SCAN+rVV10 gap: 2.291 eV
r²SCAN+rVV10 direct gap: 2.291 eV
gap in the hybrid: 3.704 eV
mean inverse hole mass: 0.18 per electron mass
mean inverse electron mass: 0.84 per electron mass

The average r²SCAN+rVV10 gap of polymorph F1 at 300 K, as each ordering's share times its value:
F1-1: 0.5943 × 2.546 = 1.5129
F1-2: 0.3269 × 2.462 = 0.8047
F1-3: 0.0722 × 2.430 = 0.1754
F1-4: 0.0066 × 2.516 = 0.0167
The sum is 2.5097 over shares of 1.0000, which gives 2.510 eV.

The average r²SCAN+rVV10 gap of polymorph F1 at 900 K, as each ordering's share times its value:
F1-1: 0.3786 × 2.546 = 0.9638
F1-2: 0.3103 × 2.462 = 0.7638
F1-3: 0.1875 × 2.430 = 0.4557
F1-4: 0.1236 × 2.516 = 0.3110
The sum is 2.4944 over shares of 1.0000, which gives 2.494 eV.

The mean density of states of polymorph F1 at 300 K, per eV and atom, every 0.2 eV from -8 eV, with each ordering's valence top or Fermi level at 0:
0.00 0.00 0.00 0.04 0.14 0.08 0.25 0.30 0.19 0.11 0.04 0.12 0.09 0.09 0.20 0.11 0.19 0.16 0.17 0.19 0.20 0.12 0.29 0.73 1.03 0.91 0.74 0.63 0.45 0.41 0.37 0.47 0.43 0.44 0.20 0.20 0.14 0.01 0.00 0.05 0.16 0.01 0.00 0.00 0.00 0.00 0.00 0.00 0.00 0.00 0.00 0.00 0.03 0.07 0.15 0.14 0.14 0.14 0.19 0.24 0.23 0.25 0.30 0.32 0.36 0.38 0.34 0.33 0.31 0.34 0.38 0.38 0.35 0.36 0.37 0.43 0.38 0.34 0.38 0.41 0.42 0.42 0.41 0.42 0.45

The mean density of states of polymorph F1 at 900 K, per eV and atom, every 0.2 eV from -8 eV, with each ordering's valence top or Fermi level at 0:
0.00 0.00 0.00 0.04 0.14 0.08 0.27 0.30 0.18 0.10 0.04 0.12 0.09 0.10 0.19 0.11 0.19 0.16 0.18 0.19 0.20 0.12 0.31 0.75 1.02 0.91 0.74 0.61 0.45 0.41 0.38 0.47 0.43 0.43 0.19 0.20 0.13 0.01 0.00 0.05 0.16 0.01 0.00 0.00 0.00 0.00 0.00 0.00 0.00 0.00 0.00 0.00 0.03 0.07 0.15 0.14 0.15 0.14 0.20 0.24 0.23 0.25 0.30 0.32 0.36 0.37 0.34 0.33 0.31 0.34 0.38 0.38 0.35 0.36 0.37 0.43 0.38 0.34 0.38 0.41 0.43 0.41 0.41 0.43 0.45

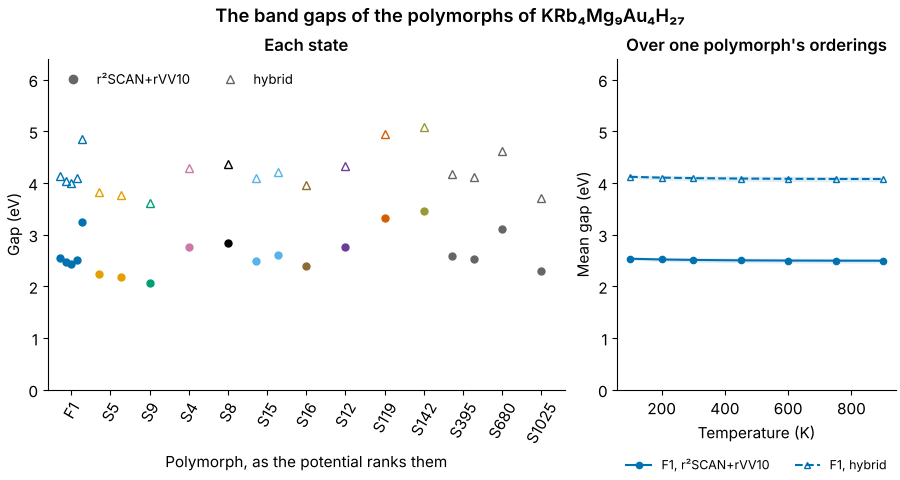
Left, the gaps of each polymorph's states that have DFT, with the hybrid's as triangles; in r²SCAN+rVV10 F1 has 2.43 to 3.24 eV, counting the cell that began quasirandom. Right, each polymorph with shared sites averaged over its own static orderings alone, with their spread shaded. In r²SCAN+rVV10 F1 has 2.51 eV at 300 K and 2.49 at 900 K.

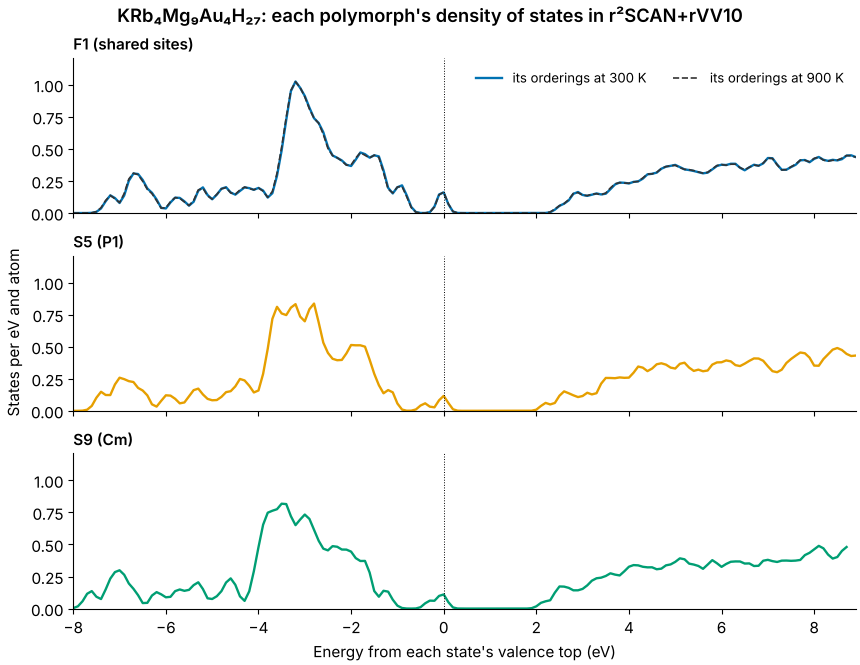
The density of states of F1, S5 and S9, the lowest 3 polymorphs in the potential at 300 K that have DFT. F1 is averaged over its own static orderings, as weighted at 300 and 900 K. Each state's valence top is put at 0, and each is smeared by 0.1 eV.
